# The electronic properties of each polymorph of Ca2Hf3Se8S24

The nominal charges in Ca2Hf3Se8S24 are Ca +2, Hf +4, Se +4 and S -2. A search with a learned interatomic potential found its low states, of which a few were chosen to stand for the rest. The states were relaxed in DFT (VASP 6.6.1, r²SCAN+rVV10, PAW, a cutoff of 600 eV, no spin-orbit coupling and no U), keeping their symmetry. They were picked by the potential's energies, as the lowest states of the close polymorphs and of some unlike ones, so some low states are left out. The relaxations used a coarser k-mesh than the final energies and bands. A structure is given by its space group, its conventional cell in Å and degrees, and one atom of each site, with its Wyckoff position and fractional coordinates. Wave vectors and meshes refer to the primitive cell that was calculated, which isn't always the one printed. An atom's neighbours are those within 1.2 times the distance of its nearest, with each distance scaled by the two atoms' covalent radii, and any within the sum of those radii.

The states, with their space group (at a looser tolerance than in the listed structures), their energy in meV per atom above the lowest in DFT and in the learned potential, their volume in Å³/atom, and their r²SCAN+rVV10 gap in eV:
S2 (an ordered state), P1: 0.0, +0.2, 25.09, 1.42 (2.47 in the hybrid)
S3 (an ordered state), P1: +0.2, +0.6, 25.20, 1.44 (2.47 in the hybrid)
S5 (an ordered state), P1: +1.5, +1.6, 24.93, 1.33 (2.34 in the hybrid)
S1 (an ordered state), P1: +1.6, 0.0, 25.60, 1.49 (2.52 in the hybrid)
S6 (an ordered state), P1: +1.9, +2.1, 25.30, 1.52 (2.55 in the hybrid)
S7 (an ordered state), P1: +2.6, +2.9, 24.99, 1.35 (2.36 in the hybrid)
S4 (an ordered state), P1: +2.8, +1.1, 26.55, 1.46 (2.51 in the hybrid)
S8 (an ordered state), P1: +3.8, +3.4, 25.92, 1.46 (2.48 in the hybrid)
S30 (an ordered state), P1: +5.8, +7.2, 25.50, 1.37 (2.36 in the hybrid)
S22 (an ordered state), P1: +6.7, +6.1, 26.60, 1.44 (2.48 in the hybrid)
S237 (an ordered state), P1: +19.1, +18.4, 23.88, 0.71 (1.65 in the hybrid)
S546 (an ordered state), P1: +25.5, +25.5, 26.12, 1.49 (2.52 in the hybrid)
The hybrid's share of exact exchange is 1/ε∞. For S1, S30, S237, S546, S4, S3, S6, S5, S22, S7 and S8 it was taken from another low structure's ε∞. Any other ordering takes its framework's.

The polymorphs in DFT, with the static energy of the lowest state calculated for each, in meV per atom above the lowest of all and then against the competing mixture:
S2: 0.0, +110.1
S3: +0.2, +110.3
S5: +1.5, +111.6
S1: +1.6, +111.7
S6: +1.9, +112.0
S7: +2.6, +112.7
S4: +2.8, +112.9
S8: +3.8, +113.9
S30: +5.8, +116.0
S22: +6.7, +116.8
S237: +19.1, +129.2
S546: +25.5, +135.6
In static DFT Ca2Hf3Se8S24 lies 110.1 meV/atom above CaS, HfS3, S and Se, which are DFT's lowest mixture of the solids that the potential put in a mixture at any temperature. With the potential's free energies shifted by DFT, the lowest polymorph with DFT and its free energy above the products in meV per atom are S2 at +108.8 at 100 K, S2 at +106.5 at 300 K, S3 at +104.7 at 450 K, S4 at +107.4 at 600 K and S4 at +149.1 at 900 K. On that basis, at 100, 300 and 450 K Ca2Hf3Se8S24 is unstable, and would split into CaS, HfS3, S and Se; at 600 K it is unstable, and would split into CaS, HfS3, Se and S8 gas; at 900 K it is unstable, and would split into CaHfS3, HfS2, S2 gas and Se8 gas.

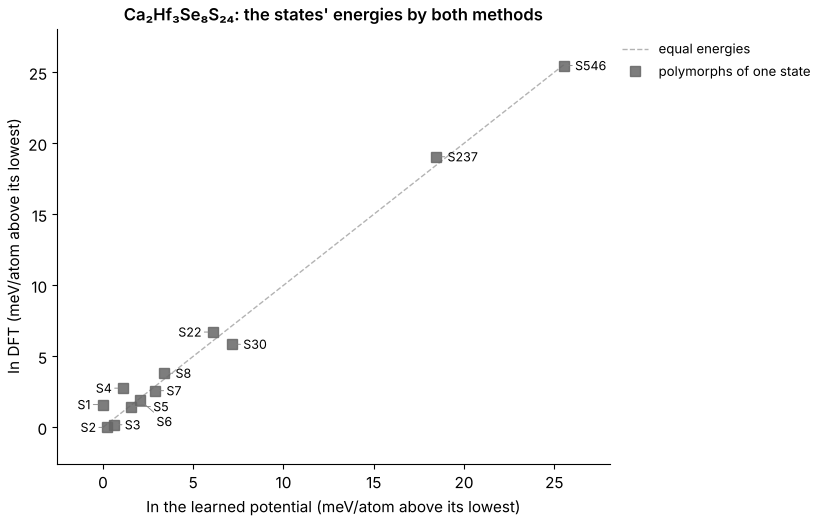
The static energies of the 12 states relaxed in r²SCAN+rVV10 against the learned potential's, by polymorph. DFT puts S2 lowest, and the potential's lowest of these, S1, 1.6 meV/atom above it. After a common shift the two differ by 0.8 meV/atom, as a root mean square.

## Each polymorph's properties

The polymorphs' properties are for static structures, with no thermal expansion and no shift of the gap by vibrations.

Polymorph S2, which is taken as one ordered structure:
volume: 25.09 Å³/atom
r²SCAN+rVV10 gap: 1.422 eV
r²SCAN+rVV10 direct gap: 1.452 eV
gap in the hybrid: 2.468 eV
mean inverse hole mass: 0.06 per electron mass
mean inverse electron mass: 0.54 per electron mass
framework's ε∞: 5.82

Polymorph S3, which is taken as one ordered structure:
volume: 25.20 Å³/atom
r²SCAN+rVV10 gap: 1.436 eV
r²SCAN+rVV10 direct gap: 1.470 eV
gap in the hybrid: 2.473 eV
mean inverse hole mass: 0.04 per electron mass
mean inverse electron mass: 0.50 per electron mass

Polymorph S5, which is taken as one ordered structure:
volume: 24.93 Å³/atom
r²SCAN+rVV10 gap: 1.327 eV
r²SCAN+rVV10 direct gap: 1.389 eV
gap in the hybrid: 2.340 eV
mean inverse hole mass: 0.27 per electron mass
mean inverse electron mass: 0.31 per electron mass

Polymorph S1, which is taken as one ordered structure:
volume: 25.60 Å³/atom
r²SCAN+rVV10 gap: 1.488 eV
r²SCAN+rVV10 direct gap: 1.561 eV
gap in the hybrid: 2.517 eV
mean inverse hole mass: 0.27 per electron mass
mean inverse electron mass: 0.59 per electron mass

Polymorph S6, which is taken as one ordered structure:
volume: 25.30 Å³/atom
r²SCAN+rVV10 gap: 1.520 eV
r²SCAN+rVV10 direct gap: 1.524 eV
gap in the hybrid: 2.554 eV
mean inverse hole mass: 0.26 per electron mass
mean inverse electron mass: 0.44 per electron mass

Polymorph S7, which is taken as one ordered structure:
volume: 24.99 Å³/atom
r²SCAN+rVV10 gap: 1.346 eV
r²SCAN+rVV10 direct gap: 1.415 eV
gap in the hybrid: 2.363 eV
mean inverse hole mass: 0.28 per electron mass
mean inverse electron mass: 0.34 per electron mass

Polymorph S4, which is taken as one ordered structure:
volume: 26.55 Å³/atom
r²SCAN+rVV10 gap: 1.464 eV
r²SCAN+rVV10 direct gap: 1.531 eV
gap in the hybrid: 2.512 eV
mean inverse hole mass: 0.22 per electron mass
mean inverse electron mass: 0.44 per electron mass

Polymorph S8, which is taken as one ordered structure:
volume: 25.92 Å³/atom
r²SCAN+rVV10 gap: 1.457 eV
r²SCAN+rVV10 direct gap: 1.522 eV
gap in the hybrid: 2.480 eV
mean inverse hole mass: 0.35 per electron mass
mean inverse electron mass: 0.46 per electron mass

Polymorph S30, which is taken as one ordered structure:
volume: 25.50 Å³/atom
r²SCAN+rVV10 gap: 1.367 eV
r²SCAN+rVV10 direct gap: 1.367 eV
gap in the hybrid: 2.364 eV
mean inverse hole mass: 0.14 per electron mass
mean inverse electron mass: 0.26 per electron mass

Polymorph S22, which is taken as one ordered structure:
volume: 26.60 Å³/atom
r²SCAN+rVV10 gap: 1.444 eV
r²SCAN+rVV10 direct gap: 1.489 eV
gap in the hybrid: 2.485 eV
mean inverse hole mass: 0.21 per electron mass
mean inverse electron mass: 0.42 per electron mass

Polymorph S237, which is taken as one ordered structure:
volume: 23.88 Å³/atom
r²SCAN+rVV10 gap: 0.711 eV
r²SCAN+rVV10 direct gap: 0.731 eV
gap in the hybrid: 1.648 eV
mean inverse hole mass: 0.02 per electron mass
mean inverse electron mass: 0.82 per electron mass

Polymorph S546, which is taken as one ordered structure:
volume: 26.12 Å³/atom
r²SCAN+rVV10 gap: 1.490 eV
r²SCAN+rVV10 direct gap: 1.523 eV
gap in the hybrid: 2.523 eV
mean inverse hole mass: 0.18 per electron mass
mean inverse electron mass: 0.71 per electron mass

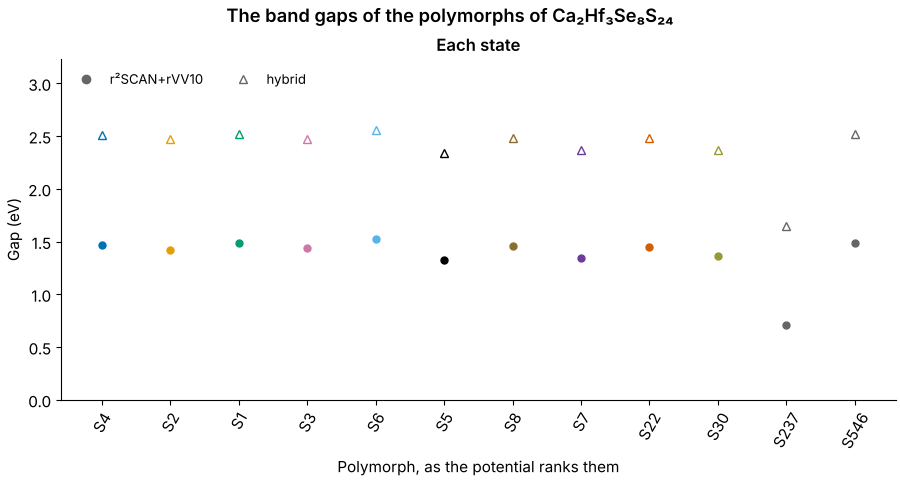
The gaps of each polymorph's states that have DFT, with the hybrid's as triangles; in r²SCAN+rVV10 S4 has 1.46 eV.

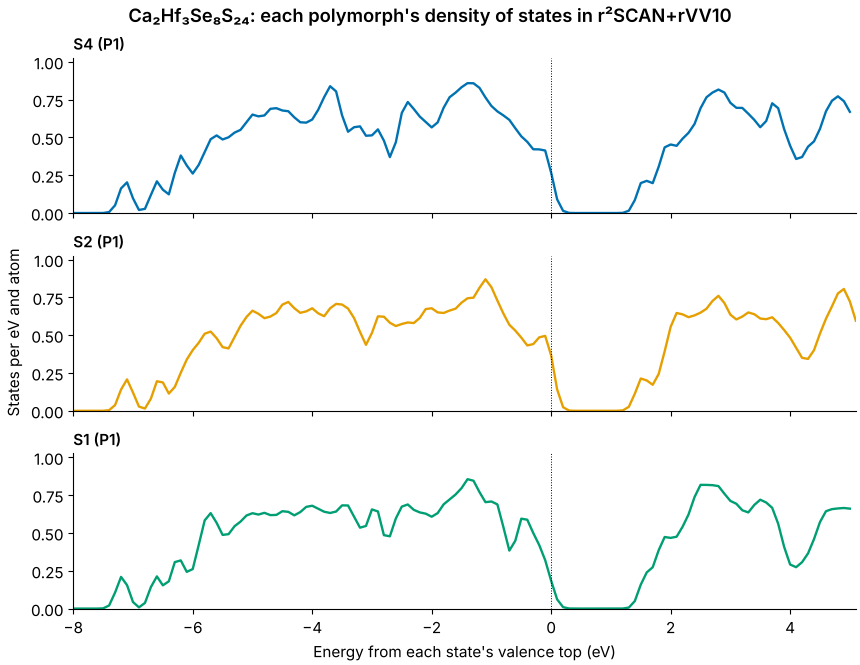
The density of states of S4, S2 and S1, the lowest 3 polymorphs in the potential at 300 K that have DFT. Each state's valence top is put at 0, and each is smeared by 0.1 eV.
